# The vibrations of TlAgAs3AuO9

The nominal charges in TlAgAs3AuO9 are Tl +1, Ag +1, As +5, Au +1 and O -2. These are the harmonic vibrations of its low states, in a learned interatomic potential.

## S1, at 0.0 meV/atom

Harmonic phonons, in a supercell of 180 atoms: the mean frequency is 12.02 THz and the highest 24.47 THz.
This small supercell only interpolates most wave vectors, so imaginary modes in it are weak evidence of instability. They came out at q = (0, 0, 0.5), 0.64i THz (its cell is too large to follow).
The zero-point energy is 74.6 meV/atom. The vibrational free energy is 42.9 meV/atom at 300 K and -167.6 at 900 K, with entropies of 2.46 and 5.30 k per atom.

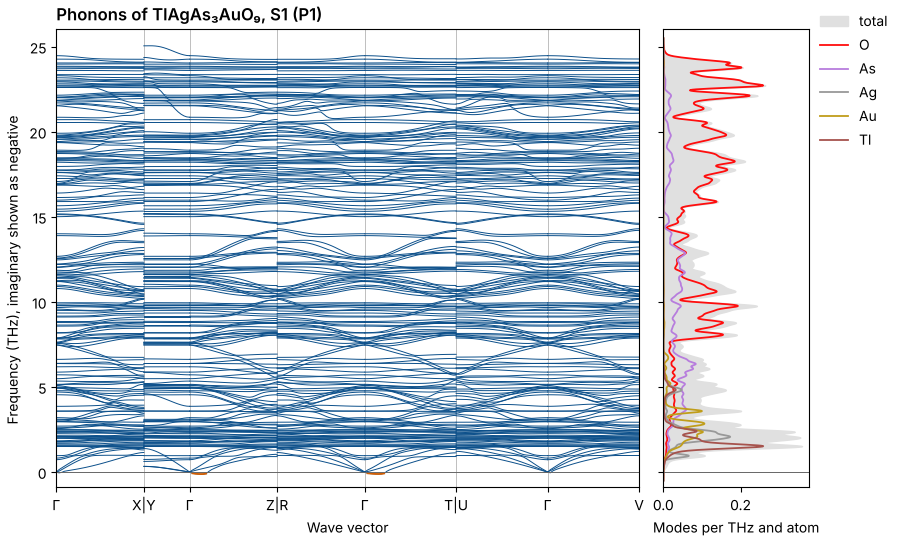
The phonon dispersion of S1, the lowest state, and its density of states by element, from finite displacements in a supercell of 960 atoms in the learned potential, with no splitting of longitudinal and transverse optical modes at Γ. A branch dips to 0.12i THz, but only where it is interpolated: at the wave vectors that the supercell holds, none is imaginary. The search's smaller supercell had given 0.64i THz at q = (0, 0, 0.5), which this one doesn't bear out. The top tenth of the frequency range, which ends near 25.0 THz, is 98% O by kinetic energy, and the lowest 15% of the modes are 37% Tl, 33% Ag and 21% Au.

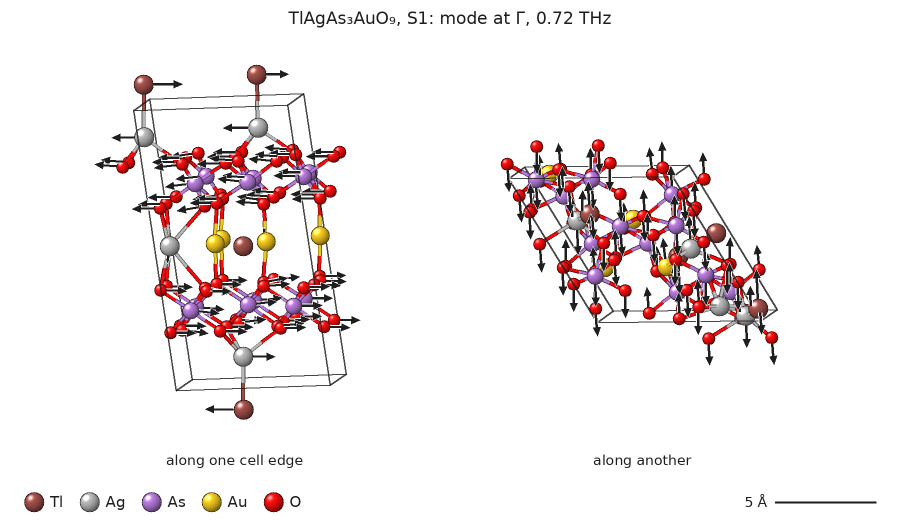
The lowest optical mode at Γ, in S1: 0.72 THz (24 cm⁻¹). By kinetic energy it is 34% Tl, 31% As, 20% O and 14% Ag. The arrows give the atoms' displacements, much enlarged and seen along two edges of the cell. Those under 15% of the largest are left out.

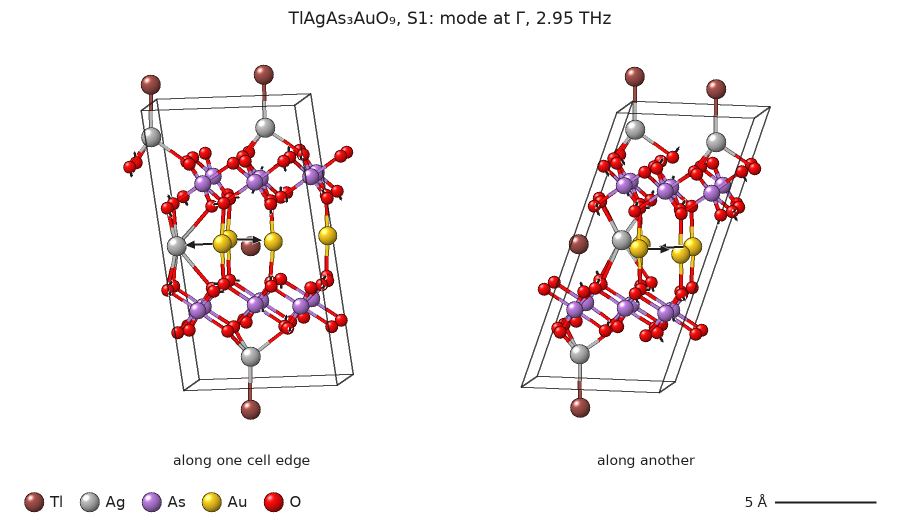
The mode at Γ in which Au carries most of the motion, in S1: 2.95 THz (98 cm⁻¹). By kinetic energy it is 94% Au. The arrows give the atoms' displacements, much enlarged and seen along two edges of the cell. Those under 15% of the largest are left out.

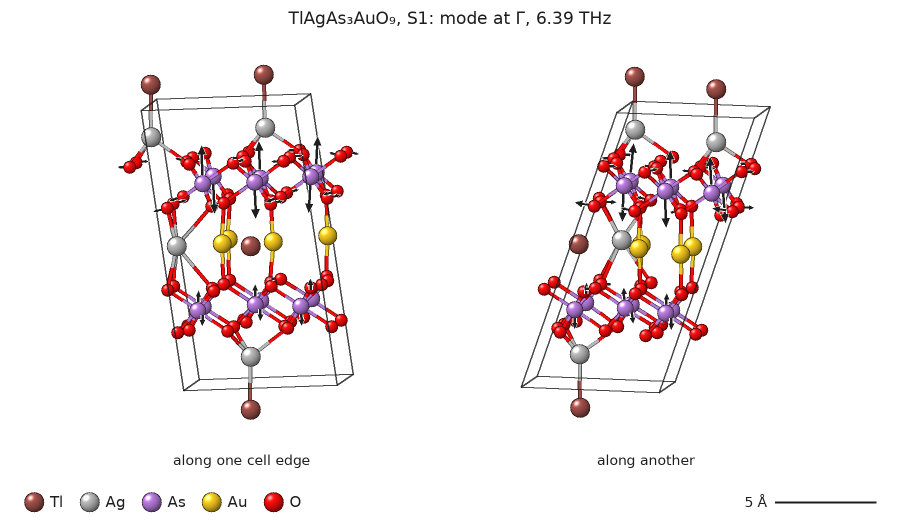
The mode at Γ in which As carries most of the motion, in S1: 6.39 THz (213 cm⁻¹). By kinetic energy it is 95% As. The arrows give the atoms' displacements, much enlarged and seen along two edges of the cell. Those under 15% of the largest are left out.

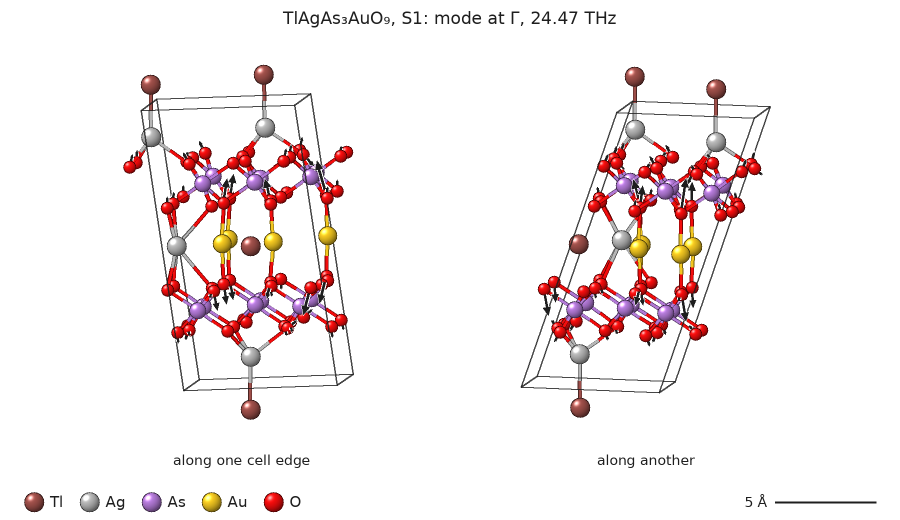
The highest mode at Γ, in S1: 24.47 THz (816 cm⁻¹). By kinetic energy it is 87% O and 13% As. The arrows give the atoms' displacements, much enlarged and seen along two edges of the cell. Those under 15% of the largest are left out.

## S23, at +2.1 meV/atom

Harmonic phonons, in a supercell of 180 atoms: the mean frequency is 12.00 THz and the highest 24.28 THz.
This small supercell only interpolates most wave vectors, so imaginary modes in it are weak evidence of instability. They came out at q = (0, 0, 0.5), 0.60i THz (its cell is too large to follow).
The zero-point energy is 74.4 meV/atom. The vibrational free energy is 42.9 meV/atom at 300 K and -167.3 at 900 K, with entropies of 2.45 and 5.30 k per atom.

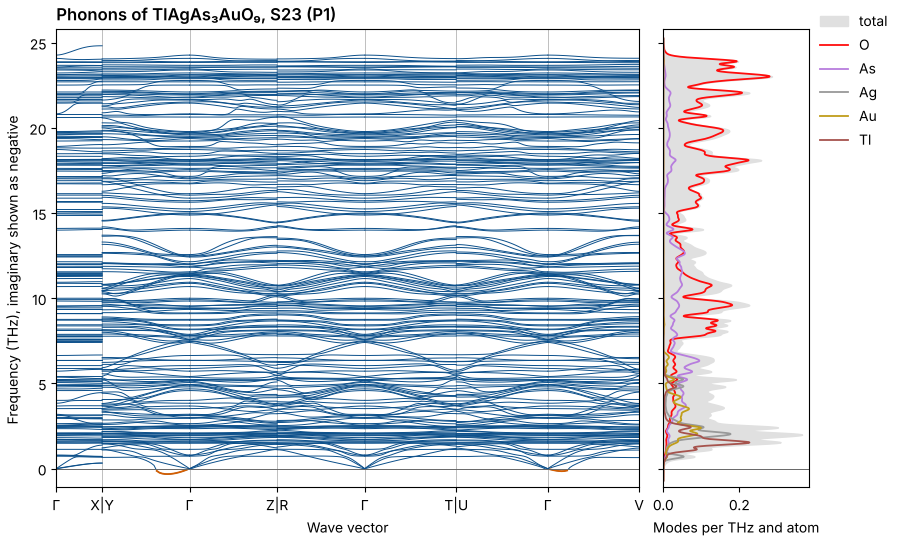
The phonon dispersion of S23, at +2.1 meV/atom, and its density of states by element, from finite displacements in a supercell of 960 atoms in the learned potential, with no splitting of longitudinal and transverse optical modes at Γ. A branch dips to 0.32i THz, but only where it is interpolated: at the wave vectors that the supercell holds, none is imaginary. The search's smaller supercell had given 0.60i THz at q = (0, 0, 0.5), which this one doesn't bear out. The top tenth of the frequency range, which ends near 24.8 THz, is 97% O by kinetic energy, and the lowest 15% of the modes are 38% Tl, 31% Ag and 20% Au.

## S32, at +3.6 meV/atom

Harmonic phonons, in a supercell of 90 atoms: the mean frequency is 11.97 THz and the highest 24.10 THz.
At the few wave vectors tested for instability, no mode lies below 0.3i THz.
On the mesh, 0.2% of the modes came out below 0.3i THz. Imaginary modes count as real in what follows.
The zero-point energy is 74.2 meV/atom. The vibrational free energy is 42.3 meV/atom at 300 K and -169.0 at 900 K, with entropies of 2.47 and 5.32 k per atom.

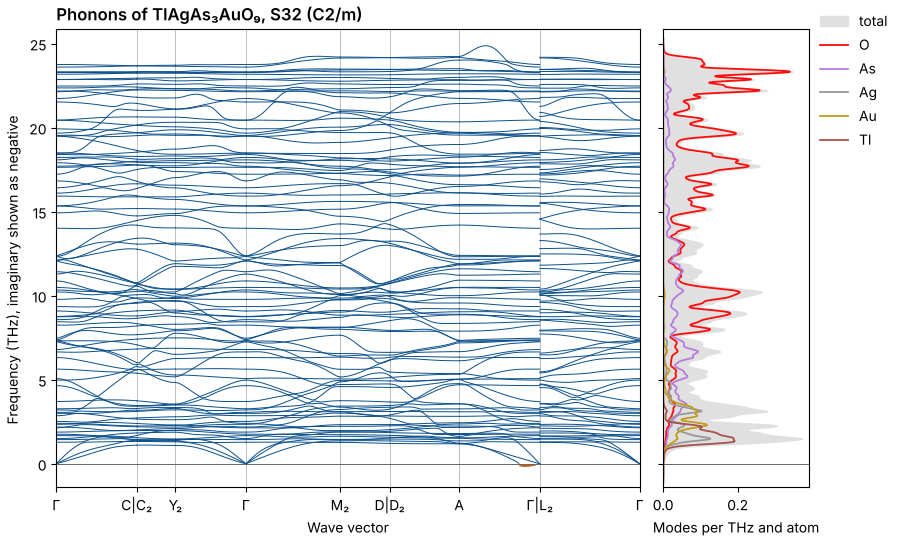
The phonon dispersion of S32, at +3.6 meV/atom, and its density of states by element, from finite displacements in a supercell of 960 atoms in the learned potential, with no splitting of longitudinal and transverse optical modes at Γ. A branch dips to 0.13i THz, but only where it is interpolated: at the wave vectors that the supercell holds, none is imaginary. The top tenth of the frequency range, which ends near 24.8 THz, is 97% O by kinetic energy, and the lowest 15% of the modes are 43% Tl, 23% Au and 22% Ag.
